# Inelastic neutron scattering: In4TeCl16, polymorph S5

The nominal charges in In4TeCl16 are In +3, Te +4 and Cl -1.

The phonons here are calculated in the learned interatomic potential that was used for the structure search.

A neutron that creates a phonon loses that phonon's energy, so the scattering at each momentum transfer Q maps the spectrum. For one mode of angular frequency ω and eigenvector e, the strength is |Σ b·exp(−Q·U·Q/2)·(Q·e)/√m|²·(n + 1)·ħ/(2ω). Σ runs over the primitive cell's N atoms, b is the natural element's coherent scattering length in pymatgen's table, U the atom's mean square displacement, m its mass and n the mode's occupation. The dynamical matrix is taken at Q with the atoms' positions in its phases, so e already holds the phase factor through which the atoms interfere. S(Q, E) is the sum of the strengths in an energy bin, averaged over the directions of Q, and divided by N and by the bin's width. Modes under 0.1 THz are left out.

## Polymorph S5

The phonons are the learned potential's, from a supercell of 1428 atoms. In each of 40 shells of Q, 0.25 1/Å thick, 100 vectors were drawn at random. The table gives S(Q, E) in thousandths of fm² per meV and atom, averaged over ranges of Q in 1/Å. Empty rows are skipped. Below the optical modes the scattering comes from few of the vectors, and is the least sure. Warming fills the low modes, but its thermal factor also weakens every one-phonon line, so the warm spectrum can lie under the cold one at high energies.

| Energy (meV) | 20 K, Q 0 to 2 | 20 K, Q 2 to 4 | 20 K, Q 4 to 6 | 20 K, Q 6 to 8 | 20 K, Q 8 to 10 | 300 K, Q 2 to 10 |
| --- | --- | --- | --- | --- | --- | --- |
| 0.0 to 1.2 | 2.9 | 47.0 | 190.4 | 216.0 | 381.2 | 673.1 |
| 1.2 to 2.5 | 25.7 | 278.0 | 561.8 | 854.8 | 1421.0 | 1328.6 |
| 2.5 to 3.7 | 17.7 | 262.5 | 555.0 | 913.4 | 1171.1 | 1230.1 |
| 3.7 to 4.9 | 22.7 | 228.0 | 508.1 | 788.3 | 1231.3 | 1038.4 |
| 4.9 to 6.1 | 19.1 | 185.6 | 443.1 | 711.4 | 821.5 | 707.7 |
| 6.1 to 7.4 | 17.9 | 153.1 | 359.9 | 591.0 | 810.2 | 449.9 |
| 7.4 to 8.6 | 9.6 | 91.7 | 204.6 | 356.4 | 456.6 | 236.6 |
| 8.6 to 9.8 | 6.1 | 53.5 | 156.1 | 209.4 | 309.2 | 201.0 |
| 9.8 to 11.1 | 23.5 | 191.9 | 462.8 | 785.1 | 1044.5 | 539.7 |
| 11.1 to 12.3 | 24.3 | 182.5 | 448.9 | 753.5 | 1077.2 | 469.0 |
| 12.3 to 13.5 | 6.1 | 44.6 | 106.8 | 179.4 | 268.0 | 99.3 |
| 13.5 to 14.8 | 16.0 | 118.0 | 277.4 | 482.5 | 720.3 | 295.1 |
| 14.8 to 16.0 | 10.0 | 61.1 | 152.3 | 269.7 | 334.7 | 120.6 |
| 16.0 to 17.2 | 6.5 | 48.3 | 131.7 | 220.1 | 305.2 | 107.5 |
| 17.2 to 18.4 | 12.7 | 79.4 | 191.8 | 331.1 | 461.6 | 115.4 |
| 18.4 to 19.7 | 5.1 | 30.6 | 74.0 | 125.9 | 153.0 | 28.6 |
| 19.7 to 20.9 | 1.7 | 10.0 | 22.1 | 38.3 | 49.2 | 7.2 |
| 20.9 to 22.1 | 3.6 | 26.4 | 66.5 | 106.8 | 153.0 | 51.2 |
| 22.1 to 23.4 | 5.5 | 44.3 | 106.6 | 174.7 | 270.1 | 90.5 |
| 23.4 to 24.6 | 2.4 | 19.0 | 43.9 | 90.3 | 115.2 | 41.5 |
| 24.6 to 25.8 | 2.6 | 19.5 | 47.2 | 82.1 | 116.7 | 39.7 |
| 25.8 to 27.0 | 3.0 | 25.9 | 62.7 | 116.2 | 150.3 | 52.7 |
| 27.0 to 28.3 | 4.6 | 36.2 | 87.0 | 162.4 | 263.3 | 76.4 |
| 28.3 to 29.5 | 5.0 | 34.9 | 90.0 | 161.2 | 251.6 | 71.7 |
| 29.5 to 30.7 | 5.3 | 36.5 | 98.7 | 182.7 | 249.0 | 74.1 |
| 30.7 to 32.0 | 2.0 | 10.4 | 30.1 | 51.6 | 66.9 | 15.7 |
| 32.0 to 33.2 | 8.3 | 42.3 | 124.1 | 219.7 | 317.2 | 89.8 |
| 33.2 to 34.4 | 4.7 | 26.4 | 73.1 | 126.3 | 177.5 | 38.8 |
| 34.4 to 35.6 | 15.8 | 76.4 | 199.2 | 367.1 | 534.7 | 146.7 |
| 35.6 to 36.9 | 8.1 | 37.8 | 101.2 | 188.0 | 269.2 | 73.1 |
| 36.9 to 38.1 | 4.5 | 24.2 | 63.9 | 108.4 | 161.1 | 44.3 |
| 38.1 to 39.3 | 0.2 | 1.1 | 2.7 | 5.8 | 5.4 | 1.8 |
| 44.3 to 45.5 | 1.1 | 5.9 | 15.4 | 24.6 | 31.9 | 2.9 |
| 45.5 to 46.7 | 1.3 | 6.2 | 15.9 | 26.8 | 39.1 | 3.0 |
| 46.7 to 47.9 | 1.5 | 7.6 | 19.9 | 32.4 | 45.0 | 3.6 |

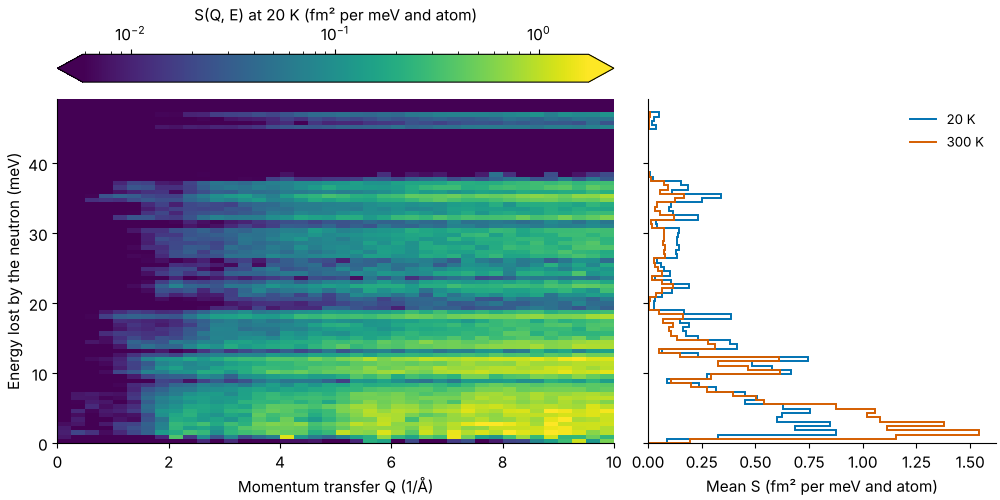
The coherent one-phonon scattering by a powder of S5 at 20 K (left, on a logarithmic scale), and its mean over Q from 2 to 10 1/Å at two temperatures (right). The speckle comes from sampling 100 vectors in each shell of Q.

These are the peaks of the mean spectrum at 20 K. A peak is a bin, 0.61 meV wide, that stands over three combined standard errors above the dip between it and any higher one. The search starts after the first bin that lies wholly above 0.1 THz, and at most the ten highest are listed.

| Energy (meV) | THz | S (fm² per meV and atom) | Standard error of S over ten batches of directions |
| --- | --- | --- | --- |
| 1.5 | 0.37 | 0.8748 | ±0.0830 |
| 4.6 | 1.11 | 0.7538 | ±0.0234 |
| 10.1 | 2.45 | 0.6669 | ±0.0128 |
| 12.0 | 2.90 | 0.7450 | ±0.0097 |
| 13.8 | 3.34 | 0.4153 | ±0.0095 |
| 18.1 | 4.38 | 0.3839 | ±0.0099 |
| 22.4 | 5.42 | 0.1898 | ±0.0074 |
| 32.3 | 7.80 | 0.2348 | ±0.0055 |
| 35.3 | 8.55 | 0.3390 | ±0.0099 |
| 36.6 | 8.84 | 0.1870 | ±0.0051 |

## Limits

As a test, six supercells were drawn from the harmonic phonons' own distribution of displacements, with zero-point motion. This is the rms force that the harmonic constants miss in them, as a share of the whole, at the first of 100, 300 and 600 K where it passes 40%. The test's supercell is smaller than the phonons', and has harmonic constants of its own. A large share need not shift an element's mean frequency much.

| T (K) | All atoms of S5 | Cl | In | Te |
| --- | --- | --- | --- | --- |
| 300 | 38% | 39% | 30% | 48% |
| 600 | 45% | 45% | 41% | 57% |

The bars cover the sampling alone. Incoherent scattering, absorption, scattering by several phonons and the modes' widths are left out, as is which Q and E an instrument can reach. With the force constants interpolated between the supercell's own wave vectors, S5 has imaginary modes down to 0.50i THz, which are left out of any sum that meets them. At q = (0, 0, 1/2) in the conventional cell's reciprocal axes, interpolation gives 0.50i THz, and a supercell that holds that wave vector gives 0.23 THz. So that mode is an artefact of the interpolation. False softness tends to overstate the atoms' thermal motion, and makes other values that hang on the lowest modes less sure. In S5 45% of the rms force at 600 K isn't harmonic, so its values at that temperature and above are rough. For Te in S5 48% of the rms force isn't harmonic at 300 K, so that element's motion is rough from there. No separate long-range electric term is added to the phonons, so the splitting of longitudinal from transverse optical modes is missing at Γ and rough near it. Neutrons are strongly absorbed by natural In, and that absorption is left out.

Further known sources of error: the form of the fit or interpolation.
